# Isotope shifts of the vibrations: Ca2Sn5I2O6, polymorph S1

The nominal charges in Ca2Sn5I2O6 are Ca +2, Sn +2, I -1 and O -2.

The modes are from r²SCAN+rVV10, in our DFT code.

Changing an isotope changes the masses and leaves the force constants alone, so the shifts show which atoms each line belongs to. The dynamical matrix was built again from the force constants that were calculated for the vibrations at Γ, with each of the elements below in turn given another mass, and modes were paired by the overlap of their eigenvectors. A star marks a pair whose squared overlap is under 0.7, where the new mass mixes neighbouring modes and the shift means little. The masses are physical constants.

| Element | Usual mass (amu) | Substituted mass (amu) |
| --- | --- | --- |
| O | 15.999 | 17.999 |
| Ca | 40.078 | 43.955 |
| Sn | 118.710 | 123.905 |

| cm⁻¹ | Symmetry | O's share (%), and shift with ¹⁸O (cm⁻¹) | Ca's share (%), and shift with ⁴⁴Ca (cm⁻¹) | Sn's share (%), and shift with ¹²⁴Sn (cm⁻¹) |
| --- | --- | --- | --- | --- |
| 19.4 | Ag | 5, -0.06 | 1, 0.00 | 50, -0.21 |
| 31.9 | Au | 4, -0.08 | 7, -0.11 | 41, -0.28 |
| 40.3 | Au | 2, -0.05 | 2, -0.05 | 10, -0.09 |
| 41.7 | Ag | 5, -0.14 | 1, -0.03 | 53, -0.49 |
| 42.3 | Ag | 2, -0.04 | 0, 0.00 | 35, -0.30 |
| 52.4 | Au | 2, -0.08 | 2, -0.06 | 21, -0.26 |
| 54.8 | Au | 3, -0.12 | 6, -0.15 | 43, -0.51 |
| 54.9 | Ag | 2, -0.07 | 0, -0.01 | 24, -0.31 |
| 57.0 | Au | 4, -0.14 | 5, -0.14 | 61, -0.73 |
| 57.2 | Ag | 4, -0.15 | 1, -0.02 | 80, -0.97 |
| 59.7 | Ag | 1, -0.04 | 0, 0.00 | 13, -0.18 |
| 63.1 | Ag | 8, -0.30 | 0, -0.01 | 71, -0.93 |
| 65.0 | Au | 5, -0.19 | 7, -0.21 | 40, -0.57 |
| 66.5 | Au | 5, -0.23 | 3, -0.08 | 48, -0.77 |
| 68.0 | Au | 6, -0.23 | 4, -0.13 | 69, -0.90 |
| 78.7 | Ag | 6, -0.29 | 1, -0.03 | 82, -1.39 |
| 79.6 | Au | 10, -0.48 | 7, -0.28 | 71, -1.20 |
| 81.0 | Ag | 8, -0.40 | 1, -0.05 | 88, -1.51 |
| 86.1 | Ag | 1, -0.07 | 1, -0.02 | 24, -0.42 |
| 86.9 | Au | 10, -0.54 | 11, -0.50 | 69, -1.29 |
| 91.8 | Au | 10, -0.53 | 7, -0.30 | 67, -1.31 |
| 92.6 | Au | 11, -0.61 | 12, -0.52 | 65, -1.29 |
| 98.1 | Ag | 6, -0.37 | 2, -0.12 | 45, -1.18 |
| 98.9 | Ag | 7, -0.41 | 4, -0.19 | 70, -1.47 |
| 100.6 | Ag | 5, -0.32 | 2, -0.08 | 49, -0.82 |
| 102.4 | Au | 7, -0.43 | 9, -0.47 | 79, -1.72 |
| 107.1 | Ag | 9, -0.61 | 7, -0.39 | 82, -1.87 |
| 110.1 | Ag | 9, -0.64 | 1, -0.03 | 84, -1.97 |
| 112.3 | Au | 2, -0.15 | 3, -0.16 | 52, -1.22 |
| 113.8 | Ag | 9, -0.64 | 2, -0.09 | 63, -1.51 |
| 119.8 | Au | 11, -0.88 | 4, -0.26 | 79, -2.02 |
| 120.9 | Ag | 5, -0.40 | 2, -0.09 | 75, -1.89 |
| 123.5 | Au | 15, -1.21 | 22, -1.40 | 60, -1.61 |
| 128.4 | Ag | 16, -1.34 | 3, -0.17 | 80, -2.19 |
| 136.8 | Ag | 12, -1.02 | 4, -0.31 | 83, -2.41 |
| 143.4 | Au | 8, -0.74 | 38, -2.45 | 53, -1.62 |
| 151.9 | Au | 11, -1.04 | 34, -2.37 | 54, -1.74 |
| 155.9 | Ag | 14, -1.41 | 15, -1.16 | 70, -2.35 |
| 168.0 | Au | 11, -1.67* | 24, -2.24 | 65, -2.49 |
| 170.0 | Ag | 11, -1.47 | 14, -1.29 | 74, -2.72 |
| 171.3 | Au | 38, -3.65* | 25, -1.84 | 36, -1.20 |
| 180.6 | Au | 21, -2.63 | 59, -4.89 | 17, -0.61 |
| 187.5 | Ag | 62, -6.68 | 17, -1.66 | 21, -0.83 |
| 192.8 | Au | 8, -1.03 | 72, -6.31 | 14, -0.57 |
| 196.1 | Au | 22, -2.33 | 63, -5.50 | 9, -0.32 |
| 202.0 | Ag | 36, -4.55 | 45, -4.34 | 18, -0.76 |
| 217.1 | Au | 33, -4.13 | 52, -5.31 | 14, -0.63 |
| 217.2 | Ag | 6, -0.72 | 70, -6.67 | 24, -1.08 |
| 224.7 | Au | 24, -3.05 | 67, -6.50 | 10, -0.45 |
| 236.2 | Ag | 48, -5.92 | 36, -3.32 | 16, -0.80 |
| 242.2 | Au | 25, -4.06 | 53, -5.82 | 21, -1.10 |
| 253.2 | Au | 51, -7.32 | 36, -4.31 | 13, -0.69 |
| 266.0 | Ag | 19, -2.80 | 58, -6.93 | 22, -1.26 |
| 268.7 | Au | 25, -3.15 | 58, -6.72 | 17, -0.97 |
| 274.2 | Ag | 93, -14.53 | 0, -0.03 | 6, -0.36 |
| 284.9 | Au | 17, -4.06 | 65, -8.56 | 18, -1.08 |
| 297.1 | Au | 41, -7.23 | 50, -6.80 | 8, -0.50 |
| 311.9 | Ag | 91, -16.14 | 2, -0.24 | 7, -0.45 |
| 312.0 | Au | 69, -10.60 | 21, -2.37 | 10, -0.65 |
| 322.0 | Au | 91, -16.62 | 4, -0.56 | 5, -0.31 |
| 322.7 | Ag | 91, -16.76 | 2, -0.21 | 7, -0.46 |
| 353.9 | Au | 83, -16.69 | 6, -0.92 | 11, -0.81 |
| 355.4 | Ag | 86, -17.37 | 3, -0.43 | 11, -0.82 |
| 356.7 | Au | 87, -17.53 | 5, -0.70 | 8, -0.61 |
| 359.1 | Ag | 93, -18.98 | 1, -0.22 | 6, -0.43 |
| 370.7 | Ag | 94, -19.83 | 0, -0.06 | 6, -0.45 |
| 372.4 | Au | 91, -19.31 | 5, -0.79 | 4, -0.28 |
| 380.6 | Ag | 90, -19.41 | 2, -0.28 | 8, -0.66 |
| 388.9 | Au | 86, -19.07 | 2, -0.33 | 11, -0.93 |
| 401.2 | Ag | 94, -21.54 | 0, -0.05 | 6, -0.46 |
| 406.3 | Au | 86, -19.74 | 7, -1.19 | 7, -0.61 |
| 415.7 | Au | 87, -20.57 | 2, -0.30 | 11, -0.97 |
| 433.2 | Ag | 93, -23.06 | 0, -0.02 | 7, -0.60 |
| 435.7 | Au | 89, -21.91 | 7, -1.36 | 4, -0.36 |
| 450.0 | Ag | 91, -23.44 | 0, -0.03 | 8, -0.79 |
| 455.5 | Au | 92, -23.93 | 1, -0.17 | 7, -0.66 |
| 476.2 | Ag | 90, -24.40 | 0, -0.08 | 10, -0.95 |
| 499.9 | Ag | 95, -27.22 | 0, -0.03 | 4, -0.47 |
| 501.0 | Au | 93, -26.50 | 3, -0.63 | 4, -0.45 |
| 505.1 | Au | 93, -26.84 | 2, -0.37 | 5, -0.54 |
| 528.7 | Ag | 95, -28.79 | 0, -0.05 | 4, -0.49 |
| 556.1 | Au | 95, -30.09 | 2, -0.43 | 3, -0.40 |
| 560.1 | Ag | 94, -30.18 | 0, -0.01 | 6, -0.65 |
| 567.5 | Au | 93, -30.15 | 3, -0.63 | 4, -0.49 |
| 569.7 | Ag | 96, -31.35 | 0, -0.10 | 3, -0.38 |
| 701.8 | Ag | 95, -37.90 | 0, -0.01 | 5, -0.79 |
| 706.4 | Au | 94, -37.99 | 0, -0.08 | 6, -0.82 |

For a small change of mass, or a mode that the element dominates, and unless the mode mixes with a near one of its own symmetry, a shift is close to ω[√(1 − s(1 − m/m′)) − 1], where m and m′ are the two masses and s is the element's share of the kinetic energy. That is exact for a diatomic molecule, and for any mode to first order in the change of mass. For the mode at 706 cm⁻¹ (Au) with ¹⁸O that is 706.4 × [√(1 − 0.942 × 0.1111) − 1] = -38.00 cm⁻¹, against -37.99 from the whole matrix. The shifts are harmonic, and leave out the change of volume and the disorder of a mixture of isotopes.

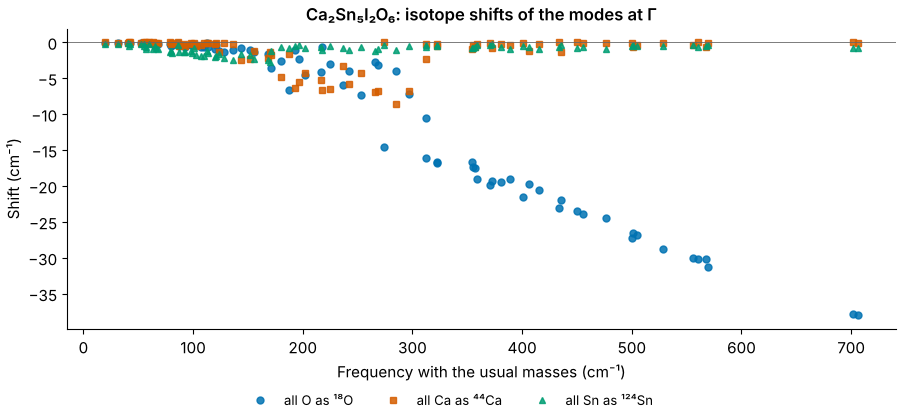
How far each real mode at Γ of polymorph S1 of Ca2Sn5I2O6 moves when all atoms of one element are given another isotope's mass.
